# The orderings of YMnCNO3 on framework F2

The nominal charges in YMnCNO3 are Y +3, Mn +2, C +4, N -3 and O -2. This lists ways in which its elements can be arranged on one framework, each relaxed, atoms and cell together. These energies come from a learned interatomic potential, not from DFT, and are for static structures at zero pressure.

Framework F2 was taken from state S7. In its cell of 42 atoms, Mn and Y share sites, which gives 924 arrangements. With the shared sites taken as alike it has space group P1, and 1 symmetry operations map the cell on itself. Symmetry leaves 924 distinct ones, and all were relaxed. In 5 the atoms left the framework as they relaxed.

The mean cell, in Å and degrees: a 7.542, b 8.353, c 8.702, α 74.9, β 85.5, γ 73.6
Its other atoms, in fractional coordinates:
C 0.385 0.680 0.315
C 0.419 0.155 0.310
C 0.398 0.365 0.624
C 0.404 0.852 0.661
C 0.395 0.002 0.941
C 0.418 0.466 0.009
N 0.552 0.637 0.317
N 0.215 0.725 0.315
N 0.565 0.320 0.611
N 0.229 0.409 0.640
N 0.562 0.954 0.941
N 0.226 0.051 0.942
O 0.273 0.578 0.024
O 0.867 0.049 0.091
O 0.921 0.415 0.434
O 0.949 0.079 0.425
O 0.585 0.151 0.323
O 0.293 0.274 0.338
O 0.387 0.032 0.268
O 0.823 0.774 0.455
O 0.899 0.074 0.745
O 0.940 0.727 0.772
O 0.538 0.728 0.709
O 0.419 0.999 0.616
O 0.251 0.830 0.659
O 0.853 0.416 0.789
O 0.884 0.707 0.099
O 0.978 0.358 0.113
O 0.410 0.340 0.958
O 0.574 0.471 0.045
The shared sites:
1 0.760 0.338 0.277
2 0.042 0.857 0.915
3 0.079 0.520 0.245
4 0.107 0.359 0.897
5 0.736 0.006 0.593
6 0.704 0.880 0.220
7 0.077 0.699 0.563
8 0.095 0.030 0.217
9 0.742 0.653 0.927
10 0.085 0.178 0.577
11 0.720 0.218 0.889
12 0.723 0.552 0.566

Each line gives the elements on the shared sites in that order, the space group before relaxing if it isn't P1, the number of arrangements that symmetry makes the same as this one, the relaxed volume in Å³/atom, and the energy in meV per atom above the lowest state of YMnCNO3 that the search found. These are the 100 lowest of the 924, in no order.

Mn Y Mn Y Y Y Mn Mn Mn Y Y Mn, ×1, 11.92, +18.1
Y Mn Y Mn Y Y Mn Mn Y Y Mn Mn, ×1, 12.00, +14.4
Y Mn Mn Mn Mn Y Mn Y Y Y Y Mn, ×1, 11.94, +19.1
Mn Y Mn Y Mn Y Y Mn Mn Y Y Mn, ×1, 11.94, +16.1
Y Y Mn Mn Y Y Mn Y Y Mn Mn Mn, ×1, 12.33, +18.5
Y Mn Y Y Mn Mn Mn Mn Y Mn Y Y, ×1, 11.94, +12.6
Y Mn Y Y Y Mn Mn Mn Mn Y Y Mn, ×1, 11.93, +18.5
Mn Y Y Mn Mn Mn Mn Y Y Y Y Mn, ×1, 12.05, +18.1
Y Y Mn Mn Y Mn Mn Y Mn Y Y Mn, ×1, 11.91, +8.5
Y Y Mn Y Y Mn Mn Y Mn Y Mn Mn, ×1, 11.96, +17.1
Y Mn Y Mn Y Y Mn Mn Y Mn Y Mn, ×1, 12.05, +17.9
Y Mn Mn Mn Y Y Y Y Y Mn Mn Mn, ×1, 12.32, +13.8
Y Mn Mn Mn Y Mn Y Y Mn Y Y Mn, ×1, 11.87, +15.2
Y Mn Mn Mn Y Y Y Mn Y Y Mn Mn, ×1, 11.94, +17.0
Mn Y Mn Mn Y Y Mn Y Mn Y Y Mn, ×1, 12.04, +9.0
Mn Mn Mn Y Y Mn Mn Y Mn Y Y Y, ×1, 11.90, +14.1
Mn Y Mn Mn Mn Y Y Y Mn Y Y Mn, ×1, 11.97, +16.2
Y Y Mn Mn Y Y Mn Mn Y Y Mn Mn, ×1, 12.04, +5.3
Mn Y Mn Mn Y Mn Mn Y Y Y Y Mn, ×1, 12.09, +12.1
Y Y Mn Mn Y Y Mn Mn Y Mn Y Mn, ×1, 12.11, +14.3
Y Y Mn Y Mn Y Mn Mn Mn Y Mn Y, ×1, 11.93, +11.8
Y Y Mn Y Y Mn Mn Mn Mn Y Y Mn, ×1, 11.85, +12.4
Y Mn Mn Mn Y Y Y Mn Y Mn Y Mn, ×1, 11.86, +18.6
Y Y Mn Mn Y Y Y Mn Mn Mn Y Mn, ×1, 11.84, +13.8
Mn Y Mn Mn Y Mn Y Y Mn Y Y Mn, ×1, 12.03, +18.7
Y Mn Y Mn Mn Mn Mn Y Y Y Y Mn, ×1, 11.84, +18.8
Mn Mn Y Mn Y Y Y Mn Y Y Mn Mn, ×1, 12.33, +14.0
Y Y Mn Y Mn Y Mn Mn Mn Y Y Mn, ×1, 11.89, +9.5
Mn Y Y Mn Y Y Mn Mn Y Y Mn Mn, ×1, 12.14, +14.3
Y Mn Mn Y Y Y Mn Mn Mn Y Y Mn, ×1, 11.91, +8.2
Y Mn Mn Y Mn Y Y Mn Mn Y Y Mn, ×1, 11.87, +19.2
Y Y Mn Mn Y Y Y Mn Mn Y Mn Mn, ×1, 11.80, +10.0
Mn Y Mn Mn Mn Y Mn Y Y Y Y Mn, ×1, 12.26, +17.7
Mn Y Mn Mn Y Y Mn Mn Mn Y Y Y, ×1, 12.07, +12.0
Y Mn Y Y Mn Mn Y Mn Mn Mn Y Y, ×1, 12.09, +18.6, left the framework
Y Y Mn Mn Y Y Y Y Mn Mn Mn Mn, ×1, 11.89, +17.1
Y Y Y Mn Y Mn Mn Mn Y Y Mn Mn, ×1, 12.05, +19.1
Y Mn Mn Mn Y Mn Mn Y Y Y Y Mn, ×1, 11.95, +13.5
Mn Y Mn Y Y Y Mn Mn Mn Y Mn Y, ×1, 11.87, +17.6
Mn Mn Y Mn Y Y Y Y Y Mn Mn Mn, ×1, 12.30, +19.1
Y Mn Mn Mn Y Y Mn Y Mn Y Y Mn, ×1, 11.90, +7.2
Y Y Mn Y Mn Y Mn Y Mn Y Mn Mn, ×1, 12.00, +15.4
Y Mn Mn Mn Mn Y Y Y Mn Y Y Mn, ×1, 11.88, +18.7
Y Mn Mn Y Mn Mn Mn Y Mn Y Y Y, ×1, 11.96, +8.4
Y Y Y Mn Y Y Mn Mn Mn Y Mn Mn, ×1, 11.99, +17.8
Mn Y Mn Mn Y Y Y Mn Y Y Mn Mn, ×1, 12.02, +14.5
Y Y Mn Mn Mn Y Mn Y Mn Y Y Mn, ×1, 12.12, +13.8
Mn Y Mn Mn Y Mn Mn Mn Y Y Y Y, ×1, 12.08, +19.1
Y Mn Mn Y Y Y Mn Y Mn Y Mn Mn, ×1, 11.99, +16.4
Mn Mn Y Mn Y Y Mn Mn Y Y Y Mn, ×1, 12.17, +17.9
Y Y Mn Y Y Y Mn Mn Mn Y Mn Mn, ×1, 11.81, +10.0
Y Y Mn Y Mn Y Y Mn Mn Y Mn Mn, ×1, 11.83, +14.9
Y Mn Mn Mn Y Y Y Mn Mn Y Y Mn, ×1, 11.83, +11.8
Mn Y Mn Mn Y Y Mn Y Y Y Mn Mn, ×1, 12.21, +6.8
Y Y Mn Mn Y Y Mn Mn Mn Y Y Mn, ×1, 11.96, +2.1
Y Y Y Mn Mn Mn Mn Y Y Mn Y Mn, ×1, 11.98, +5.6, left the framework
Y Y Mn Mn Y Mn Mn Mn Y Y Y Mn, ×1, 12.03, +12.8
Mn Y Mn Mn Y Y Mn Y Y Mn Y Mn, ×1, 12.27, +15.2
Mn Y Y Mn Y Y Mn Mn Mn Y Mn Y, ×1, 12.08, +18.7
Y Mn Mn Mn Y Y Mn Mn Y Y Mn Y, ×1, 12.10, +18.3
Mn Y Mn Y Y Mn Mn Y Mn Y Y Mn, ×1, 11.91, +13.7
Y Y Mn Y Y Mn Mn Mn Y Y Mn Mn, ×1, 11.94, +18.8
Mn Y Mn Y Y Y Mn Y Y Mn Mn Mn, ×1, 12.32, +18.8
Y Mn Mn Mn Y Mn Mn Y Mn Y Y Y, ×1, 11.98, +11.9
Y Mn Y Mn Y Y Mn Mn Mn Y Y Mn, ×1, 12.04, +16.4
Y Mn Mn Mn Y Y Y Y Mn Y Mn Mn, ×1, 12.09, +12.0
Y Y Mn Mn Y Y Mn Y Mn Y Mn Mn, ×1, 11.93, +8.6
Y Mn Mn Y Mn Y Mn Y Mn Y Y Mn, ×1, 11.98, +10.1
Y Y Mn Mn Mn Mn Mn Y Mn Y Y Y, ×1, 11.96, +14.0
Mn Y Mn Mn Y Y Mn Mn Y Y Y Mn, ×1, 12.05, +8.4
Y Mn Mn Y Y Mn Mn Y Mn Y Mn Y, ×1, 11.92, +17.2
Y Y Mn Mn Y Y Mn Y Mn Mn Y Mn, ×1, 12.11, +14.5
Y Y Y Mn Mn Mn Mn Mn Y Y Y Mn, ×1, 11.96, +18.4
Y Y Mn Mn Y Mn Mn Y Y Y Mn Mn, ×1, 12.09, +17.8
Y Mn Mn Y Y Mn Mn Y Mn Mn Y Y, ×1, 12.07, +15.5
Y Mn Y Mn Mn Y Mn Mn Y Y Mn Y, ×1, 12.38, +14.8
Y Mn Mn Mn Y Y Y Y Mn Mn Y Mn, ×1, 11.93, +17.3
Y Mn Y Mn Y Mn Mn Mn Y Y Y Mn, ×1, 11.96, +15.3
Mn Y Mn Mn Y Y Mn Mn Y Y Mn Y, ×1, 12.05, +12.6
Y Mn Mn Y Y Mn Mn Y Mn Y Y Mn, ×1, 11.91, +6.1
Mn Mn Y Mn Y Mn Y Y Y Y Mn Mn, ×1, 12.22, +15.6
Y Y Mn Y Mn Mn Mn Y Mn Y Y Mn, ×1, 11.93, +17.4
Y Mn Mn Mn Y Y Mn Y Y Y Mn Mn, ×1, 12.13, +14.2
Mn Y Mn Y Y Mn Mn Mn Mn Y Y Y, ×1, 12.10, +17.7
Y Mn Y Mn Mn Y Mn Mn Y Y Y Mn, ×1, 12.05, +16.4
Mn Y Y Mn Y Mn Mn Y Y Mn Y Mn, ×1, 11.96, +18.5
Mn Y Mn Mn Y Y Y Mn Mn Y Y Mn, ×1, 11.88, +11.2
Y Y Mn Mn Y Mn Y Y Mn Mn Y Mn, ×1, 11.87, +14.8
Y Y Y Mn Mn Mn Mn Mn Y Y Mn Y, ×1, 12.51, +19.2
Mn Y Mn Mn Y Y Y Y Mn Mn Y Mn, ×1, 11.97, +16.8
Y Mn Mn Y Mn Y Mn Mn Mn Y Y Y, ×1, 12.03, +19.2
Y Y Mn Mn Y Mn Y Mn Mn Y Y Mn, ×1, 11.80, +18.8
Y Y Mn Mn Y Y Mn Mn Mn Y Mn Y, ×1, 11.95, +13.2
Mn Y Y Mn Y Mn Mn Mn Y Y Y Mn, ×1, 12.07, +18.5
Mn Mn Y Mn Y Y Mn Mn Y Y Mn Y, ×1, 12.26, +18.3
Mn Y Y Y Mn Y Mn Mn Y Mn Mn Y, ×1, 12.23, +18.4
Y Mn Mn Mn Y Y Mn Mn Y Y Y Mn, ×1, 11.98, +12.3
Mn Y Y Mn Y Y Mn Mn Mn Y Y Mn, ×1, 12.04, +14.2
Y Y Mn Mn Mn Y Mn Mn Y Y Y Mn, ×1, 12.18, +11.0
Mn Y Mn Mn Y Mn Mn Y Mn Y Y Y, ×1, 12.10, +17.8

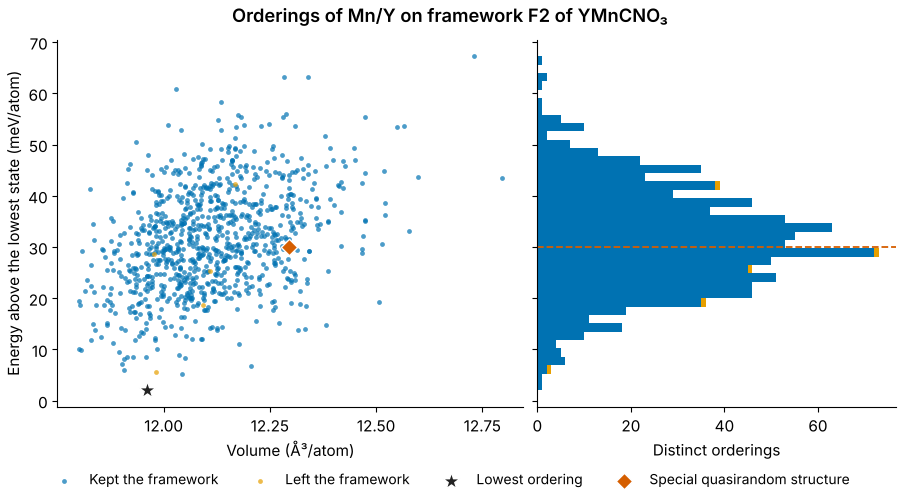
The 924 distinct orderings of Mn/Y in the 42-atom cell of framework F2 lie from +2.1 to +67.2 meV/atom once relaxed. The special quasirandom structure lies at +29.9. The mean over all arrangements is +31.3. In 5 the atoms left the framework.
